# Inelastic neutron scattering: TaVAu2O6, polymorph F2

The nominal charges in TaVAu2O6 are Ta +5, V +5, Au +1 and O -2.

The phonons here are calculated in the learned interatomic potential that was used for the structure search.

A neutron that creates a phonon loses that phonon's energy, so the scattering at each momentum transfer Q maps the spectrum. For one mode of angular frequency ω and eigenvector e, the strength is |Σ b·exp(−Q·U·Q/2)·(Q·e)/√m|²·(n + 1)·ħ/(2ω). Σ runs over the primitive cell's N atoms, b is the natural element's coherent scattering length in pymatgen's table, U the atom's mean square displacement, m its mass and n the mode's occupation. The dynamical matrix is taken at Q with the atoms' positions in its phases, so e already holds the phase factor through which the atoms interfere. S(Q, E) is the sum of the strengths in an energy bin, averaged over the directions of Q, and divided by N and by the bin's width. Modes under 0.1 THz are left out.

Polymorph F2's values are those of ordering F2-1 (C2/m, 20 atoms) alone. It stands for 100% of the weight at 300 K, which is its own and that of any other orderings that weren't calculated and are assigned to it. It is periodic, so disorder among the sites isn't included.

## Polymorph F2

The phonons are the learned potential's, from a supercell of 2680 atoms. In each of 40 shells of Q, 0.25 1/Å thick, 100 vectors were drawn at random. The table gives S(Q, E) in thousandths of fm² per meV and atom, averaged over ranges of Q in 1/Å. Empty rows are skipped. Below the optical modes the scattering comes from few of the vectors, and is the least sure. Warming fills the low modes, but its thermal factor also weakens every one-phonon line, so the warm spectrum can lie under the cold one at high energies.

| Energy (meV) | 20 K, Q 0 to 2 | 20 K, Q 2 to 4 | 20 K, Q 4 to 6 | 20 K, Q 6 to 8 | 20 K, Q 8 to 10 | 300 K, Q 2 to 10 |
| --- | --- | --- | --- | --- | --- | --- |
| 0.0 to 2.6 | 0.1 | 2.2 | 21.7 | 25.4 | 11.1 | 128.8 |
| 2.6 to 5.2 | 0.4 | 7.5 | 24.2 | 46.5 | 53.3 | 152.1 |
| 5.2 to 7.8 | 1.1 | 19.1 | 55.1 | 107.8 | 166.6 | 270.8 |
| 7.8 to 10.4 | 2.2 | 25.8 | 69.0 | 128.9 | 196.5 | 260.6 |
| 10.4 to 13.0 | 2.1 | 18.6 | 45.5 | 94.7 | 143.9 | 154.4 |
| 13.0 to 15.7 | 1.7 | 9.3 | 24.0 | 48.3 | 70.9 | 66.0 |
| 15.7 to 18.3 | 0.5 | 5.7 | 18.7 | 25.9 | 36.7 | 32.5 |
| 18.3 to 20.9 | 0.8 | 15.7 | 42.1 | 77.4 | 107.2 | 82.6 |
| 20.9 to 23.5 | 1.1 | 17.2 | 43.9 | 77.8 | 119.4 | 80.6 |
| 23.5 to 26.1 | 1.4 | 15.1 | 40.1 | 68.1 | 97.5 | 65.4 |
| 26.1 to 28.7 | 1.4 | 16.1 | 44.6 | 76.7 | 110.4 | 68.8 |
| 28.7 to 31.3 | 1.2 | 13.1 | 34.2 | 64.4 | 91.1 | 54.3 |
| 31.3 to 33.9 | 1.6 | 12.9 | 35.5 | 64.4 | 94.7 | 52.6 |
| 33.9 to 36.5 | 1.9 | 14.3 | 35.8 | 68.8 | 91.2 | 51.6 |
| 36.5 to 39.1 | 1.1 | 8.1 | 19.6 | 33.1 | 51.6 | 26.6 |
| 39.1 to 41.8 | 1.6 | 8.8 | 23.4 | 39.7 | 61.9 | 30.7 |
| 41.8 to 44.4 | 2.2 | 9.9 | 23.2 | 44.6 | 68.5 | 32.5 |
| 44.4 to 47.0 | 2.0 | 11.4 | 28.9 | 51.0 | 72.9 | 36.4 |
| 47.0 to 49.6 | 0.7 | 4.6 | 12.1 | 22.0 | 32.1 | 15.4 |
| 49.6 to 52.2 | 0.7 | 4.3 | 9.7 | 15.6 | 27.9 | 11.5 |
| 52.2 to 54.8 | 0.4 | 2.5 | 6.1 | 12.9 | 17.9 | 8.7 |
| 54.8 to 57.4 | 0.6 | 3.6 | 8.4 | 15.5 | 21.2 | 10.9 |
| 57.4 to 60.0 | 1.1 | 5.3 | 13.3 | 22.8 | 32.8 | 15.7 |
| 60.0 to 62.6 | 0.9 | 4.4 | 11.2 | 19.7 | 30.0 | 13.8 |
| 62.6 to 65.2 | 1.1 | 5.1 | 13.4 | 22.6 | 37.5 | 16.8 |
| 65.2 to 67.9 | 0.7 | 3.6 | 9.1 | 16.0 | 25.7 | 10.6 |
| 73.1 to 75.7 | 0.0 | 0.0 | 0.0 | 0.2 | 0.1 | 0.1 |
| 75.7 to 78.3 | 0.1 | 0.7 | 2.2 | 4.0 | 5.2 | 2.5 |
| 78.3 to 80.9 | 0.1 | 0.4 | 1.1 | 2.5 | 3.0 | 1.5 |
| 80.9 to 83.5 | 0.5 | 4.6 | 11.8 | 20.9 | 32.8 | 14.4 |
| 83.5 to 86.1 | 0.1 | 0.9 | 2.4 | 5.1 | 6.8 | 3.1 |
| 86.1 to 88.7 | 0.6 | 3.0 | 7.5 | 14.6 | 19.8 | 9.1 |
| 88.7 to 91.3 | 0.0 | 0.2 | 0.6 | 1.0 | 1.4 | 0.6 |
| 91.3 to 93.9 | 0.2 | 0.8 | 2.2 | 3.5 | 6.9 | 2.7 |
| 93.9 to 96.6 | 0.1 | 0.7 | 1.7 | 3.3 | 5.0 | 2.2 |
| 96.6 to 99.2 | 0.1 | 0.6 | 1.9 | 3.3 | 5.0 | 2.2 |
| 99.2 to 101.8 | 0.2 | 1.7 | 5.3 | 8.4 | 13.3 | 5.7 |
| 101.8 to 104.4 | 0.3 | 2.6 | 6.1 | 10.5 | 14.9 | 6.7 |
| 104.4 to 107.0 | 0.2 | 1.7 | 3.8 | 6.5 | 10.7 | 4.4 |
| 107.0 to 109.6 | 0.7 | 3.5 | 8.7 | 16.3 | 25.8 | 10.0 |
| 109.6 to 112.2 | 0.1 | 0.5 | 1.2 | 2.5 | 3.2 | 1.4 |
| 112.2 to 114.8 | 0.0 | 0.1 | 0.2 | 0.6 | 0.7 | 0.3 |
| 114.8 to 117.4 | 0.0 | 0.0 | 0.1 | 0.1 | 0.4 | 0.1 |
| 117.4 to 120.0 | 0.3 | 1.3 | 3.4 | 6.7 | 9.7 | 4.1 |
| 120.0 to 122.7 | 0.5 | 1.7 | 4.9 | 8.0 | 11.6 | 5.2 |
| 122.7 to 125.3 | 0.2 | 0.8 | 1.7 | 3.0 | 5.4 | 2.2 |
| 125.3 to 127.9 | 0.0 | 0.0 | 0.1 | 0.0 | 0.2 | 0.1 |

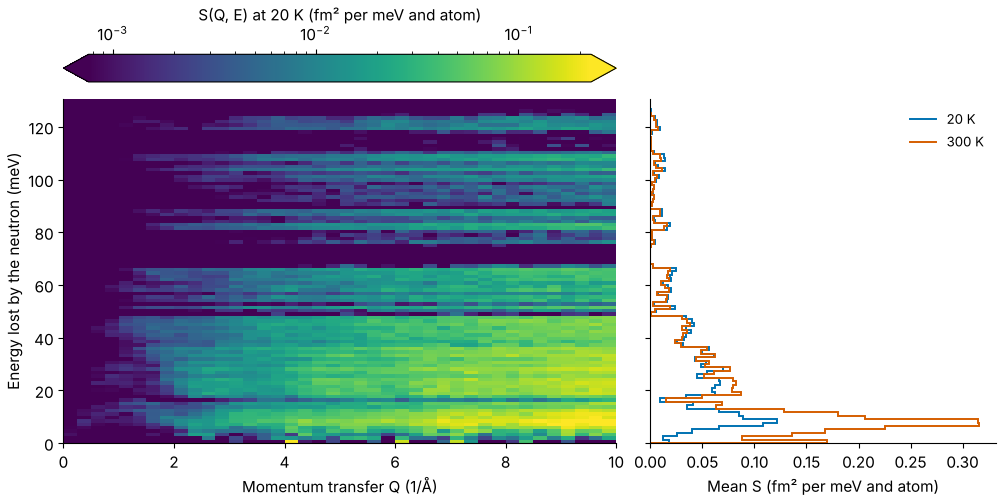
The coherent one-phonon scattering by a powder of F2 at 20 K (left, on a logarithmic scale), and its mean over Q from 2 to 10 1/Å at two temperatures (right). The speckle comes from sampling 100 vectors in each shell of Q.

These are the peaks of the mean spectrum at 20 K. A peak is a bin, 1.30 meV wide, that stands over three combined standard errors above the dip between it and any higher one. The search starts after the first bin that lies wholly above 0.1 THz, and at most the ten highest are listed.

| Energy (meV) | THz | S (fm² per meV and atom) | Standard error of S over ten batches of directions |
| --- | --- | --- | --- |
| 8.5 | 2.05 | 0.1215 | ±0.0026 |
| 22.8 | 5.52 | 0.0672 | ±0.0016 |
| 28.1 | 6.78 | 0.0694 | ±0.0015 |
| 33.3 | 8.05 | 0.0611 | ±0.0017 |
| 35.9 | 8.68 | 0.0559 | ±0.0016 |
| 42.4 | 10.25 | 0.0393 | ±0.0009 |
| 45.0 | 10.89 | 0.0421 | ±0.0019 |
| 51.5 | 12.46 | 0.0232 | ±0.0009 |
| 58.1 | 14.04 | 0.0201 | ±0.0009 |
| 65.9 | 15.93 | 0.0244 | ±0.0009 |

## Limits

The bars cover the sampling alone. Incoherent scattering, absorption, scattering by several phonons and the modes' widths are left out, as is which Q and E an instrument can reach. No separate long-range electric term is added to the phonons, so the splitting of longitudinal from transverse optical modes is missing at Γ and rough near it.
